# Powder patterns and thermal motion: Cs6SrCaEuHg2PbCl18, polymorph F1

DFT here is VASP in r²SCAN+rVV10.

The nominal charges in Cs6SrCaEuHg2PbCl18 are Cs +1, Sr +2, Ca +2, Eu +2, Hg +2, Pb +2 and Cl -1.

The phonons here are calculated in the learned interatomic potential that was used for the structure search.

A powder pattern is how a laboratory would recognise the phase. The lines' places follow from the cell by Bragg's law, λ = 2d sin θ, and their strengths from the structure factor F = Σ f·exp(−2π² g·U·g)·exp(2πi g·r), summed over the atoms. Here g is the reciprocal vector of length 1/d, r an atom's place, U its tensor of mean square displacements, and f its scattering strength. For X-rays f starts at the atomic number and falls with sin θ/λ, and for neutrons it's a fixed length, which doesn't grow with the atomic number. Both come from standard tables for neutral, natural atoms. The wavelength is set to λ = 1.5406 Å (copper Kα₁) throughout.

Polymorph F1 is an ensemble of orderings. Patterns were simulated for ordering F1-1 (P4bm, 60 atoms) and ordering F1-441 (P1, 60 atoms), which stand for 63% and 34% of its weight at 300 K, each for itself and for any uncalculated orderings that are assigned to it. The drawn pattern is their sum with those weights. Each is a periodic ordering, so disorder within a crystal isn't included.

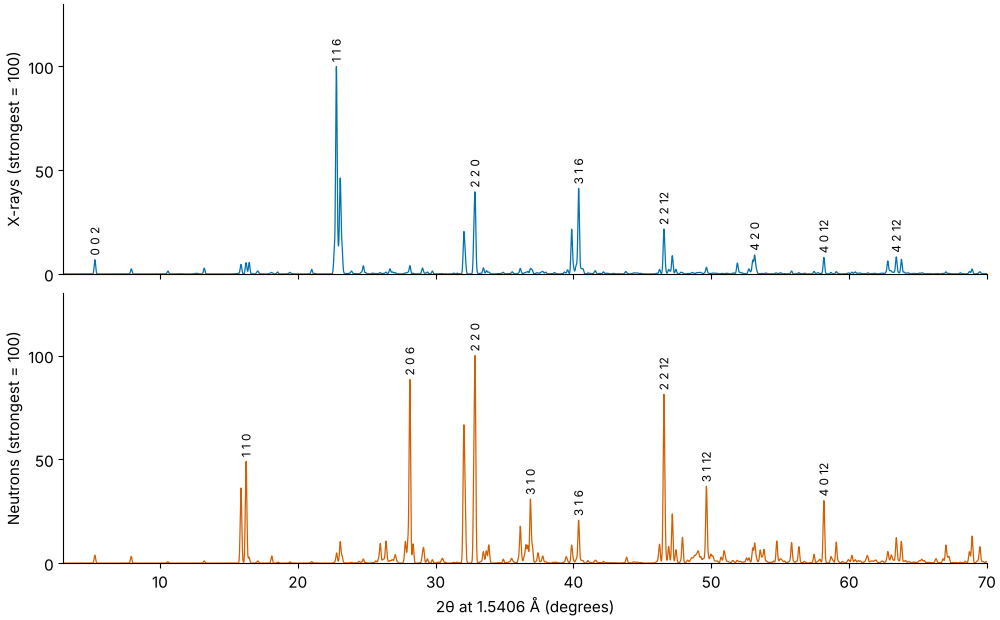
The calculated powder pattern of ordering F1-1 and ordering F1-441, added by their weights as separate crystallites, for X-rays (top) and neutrons (bottom). Lines are given a full width of 0.12°, and some strong peaks are labelled, in the conventional cell of ordering F1-1, by the reflection that adds the most at their top.

## Ordering F1-1

DFT's static cell, in P4bm, has a = 7.590, b = 7.590 and c = 33.214 Å, with α = 90.0°, β = 90.0° and γ = 90.0°. The thermal strain comes from the learned potential's phonons in twelve strained cells. To first order it is the elastic compliance times Σ E·γ/V, where E is a mode's energy with its zero-point part, γ its Grüneisen tensor and V the volume. At 300 K that gives 1.44%, 1.44% and 0.81% along a, b and c. The cell then has a = 7.700, b = 7.700 and c = 33.482 Å, with α = 90.0°, β = 90.0° and γ = 90.0°, which is 3.7% larger in volume. The fractional coordinates are left as DFT's.

### Thermal motion

An atom of mass m has U = Σ E·e·e*/(m·ω²), averaged over the mesh's wave vectors and summed over the branches, where E is a mode's energy with its zero-point part and e the atom's part of its eigenvector. These come from the learned potential's harmonic phonons, on a mesh of 10×10×2. A finite mesh misses a little of the longest waves' motion. At 300 K the distinct sites have the following, in Å², with B = 8π²U for the mean.

| Element and Wyckoff letter | x | y | z | Least U | Middle | Greatest | Mean U | B |
| --- | --- | --- | --- | --- | --- | --- | --- | --- |
| Cl c | 0.1700 | 0.3300 | 0.6677 | 0.0198 | 0.0480 | 0.0591 | 0.0423 | 3.34 |
| Cl c | 0.8212 | 0.3212 | 0.0026 | 0.0148 | 0.0394 | 0.0585 | 0.0376 | 2.97 |
| Cl c | 0.2526 | 0.7526 | 0.1660 | 0.0111 | 0.0425 | 0.0550 | 0.0362 | 2.86 |
| Cl c | 0.7498 | 0.7502 | 0.5009 | 0.0367 | 0.0473 | 0.0485 | 0.0442 | 3.49 |
| Cl a | 0.0000 | 0.0000 | 0.5809 | 0.0639 | 0.0639 | 0.0650 | 0.0643 | 5.07 |
| Cl a | 0.5000 | 0.5000 | 0.0854 | 0.0126 | 0.0652 | 0.0652 | 0.0477 | 3.76 |
| Cl c | 0.6719 | 0.8281 | 0.3337 | 0.0148 | 0.0376 | 0.0584 | 0.0370 | 2.92 |
| Cl c | 0.7500 | 0.2500 | 0.8364 | 0.0367 | 0.0471 | 0.0485 | 0.0441 | 3.48 |
| Cl a | 0.5000 | 0.5000 | 0.2480 | 0.0125 | 0.0649 | 0.0649 | 0.0475 | 3.75 |
| Cl a | 0.0000 | 0.0000 | 0.7531 | 0.0642 | 0.0642 | 0.0662 | 0.0649 | 5.12 |
| Cl a | 0.0000 | 0.0000 | 0.9185 | 0.0249 | 0.0767 | 0.0767 | 0.0594 | 4.69 |
| Cl a | 0.5000 | 0.5000 | 0.4212 | 0.0246 | 0.0778 | 0.0778 | 0.0601 | 4.74 |
| Ca a | 0.5000 | 0.5000 | 0.1677 | 0.0118 | 0.0118 | 0.0127 | 0.0121 | 0.96 |
| Sr a | 0.5000 | 0.5000 | 0.3357 | 0.0134 | 0.0164 | 0.0164 | 0.0154 | 1.21 |
| Cs b | 0.5000 | 0.0000 | 0.5764 | 0.0325 | 0.0376 | 0.0490 | 0.0397 | 3.13 |
| Cs b | 0.0000 | 0.5000 | 0.0914 | 0.0301 | 0.0347 | 0.0436 | 0.0361 | 2.85 |
| Cs b | 0.0000 | 0.5000 | 0.2461 | 0.0306 | 0.0349 | 0.0442 | 0.0366 | 2.89 |
| Cs b | 0.5000 | 0.0000 | 0.7582 | 0.0328 | 0.0378 | 0.0500 | 0.0402 | 3.18 |
| Cs b | 0.5000 | 0.0000 | 0.9077 | 0.0274 | 0.0424 | 0.0537 | 0.0412 | 3.25 |
| Cs b | 0.0000 | 0.5000 | 0.4273 | 0.0278 | 0.0431 | 0.0543 | 0.0417 | 3.29 |
| Eu a | 0.0000 | 0.0000 | 0.0005 | 0.0132 | 0.0165 | 0.0165 | 0.0154 | 1.22 |
| Hg a | 0.0000 | 0.0000 | 0.8332 | 0.0136 | 0.0189 | 0.0189 | 0.0171 | 1.35 |
| Hg a | 0.5000 | 0.5000 | 0.5017 | 0.0130 | 0.0190 | 0.0190 | 0.0170 | 1.34 |
| Pb a | 0.0000 | 0.0000 | 0.6671 | 0.0138 | 0.0192 | 0.0192 | 0.0174 | 1.37 |

| T (K) | Mean U of Cl | Mean U of Ca | Mean U of Sr | Mean U of Cs | Mean U of Eu | Mean U of Hg | Mean U of Pb |
| --- | --- | --- | --- | --- | --- | --- | --- |
| 0 | 0.0056 | 0.0026 | 0.0021 | 0.0031 | 0.0016 | 0.0015 | 0.0015 |
| 100 | 0.0162 | 0.0048 | 0.0055 | 0.0134 | 0.0054 | 0.0059 | 0.0060 |
| 200 | 0.0309 | 0.0083 | 0.0104 | 0.0263 | 0.0103 | 0.0114 | 0.0116 |
| 300 | 0.0459 | 0.0121 | 0.0154 | 0.0393 | 0.0154 | 0.0171 | 0.0174 |
| 400 | 0.0610 | 0.0160 | 0.0204 | 0.0523 | 0.0205 | 0.0227 | 0.0231 |
| 600 | 0.0913 | 0.0237 | 0.0305 | 0.0784 | 0.0307 | 0.0340 | 0.0346 |
| 900 | 0.1367 | 0.0354 | 0.0457 | 0.1175 | 0.0460 | 0.0510 | 0.0519 |

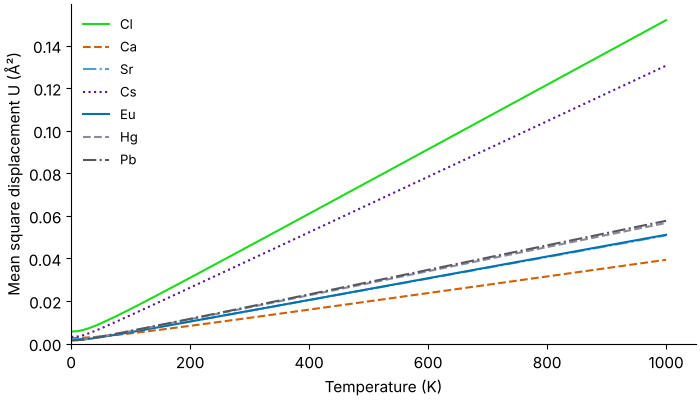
The harmonic mean square displacement along one direction in ordering F1-1, averaged over directions and over each element's atoms. What remains at 0 K is zero-point motion.

### The strongest X-ray line, worked through

For 1 1 6, d = 3.8970 Å, so 2θ = 22.80° and sin θ/λ = 0.1283 per Å. Each element's sum is over its atoms in the calculated cell of 60, and holds their phases and thermal factors.

| Element | f (electrons) | Sum, real part | Imaginary part |
| --- | --- | --- | --- |
| Cl | 14.32 | −13.664 | −0.621 |
| Ca | 16.39 | 1.967 | 0.080 |
| Sr | 33.12 | 1.954 | 0.175 |
| Cs | 48.75 | 10.911 | 0.487 |
| Eu | 56.64 | 1.961 | 0.040 |
| Hg | 73.95 | 3.913 | 0.117 |
| Pb | 75.43 | 1.957 | 0.034 |

Adding f times each sum gives |F| = 981.9 electrons. The line's strength is |F|² times the number of equivalent reflections, 8, times the Lorentz and polarisation factor (1 + cos²2θ)/(sin²θ·cos θ) = 48.3. Neutrons have the same form without the factor 1 + cos²2θ.

### Lines

From 2θ = 3.1° to 70°, 105 distinct reflections reach 1% of the strongest for X-rays or for neutrons. Reflections that overlap are listed apart.

| h k l | d (Å) | 2θ (°) | Equivalents | X-ray F (electrons) | X-ray strength (strongest = 100) | Neutron F (fm) | Neutron strength (strongest = 100) |
| --- | --- | --- | --- | --- | --- | --- | --- |
| 0 0 2 | 16.7411 | 5.27 | 2 | 75.7 | 2.9 | 12.2 | 1.7 |
| 0 0 3 | 11.1608 | 7.92 | 2 | 97.0 | 2.1 | 26.8 | 3.7 |
| 0 0 5 | 6.6965 | 13.21 | 2 | 200.3 | 3.2 | 25.0 | 1.2 |
| 0 0 6 | 5.5804 | 15.87 | 2 | 283.6 | 4.4 | 155.4 | 31.1 |
| 1 1 0 | 5.4445 | 16.27 | 4 | 219.3 | 5.0 | 127.8 | 40.0 |
| 1 1 1 | 5.3740 | 16.48 | 8 | 181.3 | 6.7 | 19.7 | 1.8 |
| 1 1 3 | 4.8933 | 18.11 | 8 | 42.6 | 0.3 | 32.1 | 4.1 |
| 0 0 7 | 4.7832 | 18.53 | 2 | 174.9 | 1.2 | 18.4 | 0.3 |
| 1 1 5 | 4.2245 | 21.01 | 8 | 151.1 | 2.8 | 15.1 | 0.7 |
| 1 1 6 | 3.8970 | 22.80 | 8 | 981.9 | 100.0 | 33.5 | 2.8 |
| 2 0 0 | 3.8499 | 23.08 | 4 | 1091.9 | 60.3 | 98.5 | 12.0 |
| 2 0 1 | 3.8247 | 23.24 | 8 | 183.6 | 3.4 | 24.1 | 1.4 |
| 0 0 9 | 3.7203 | 23.90 | 2 | 254.6 | 1.5 | 25.3 | 0.4 |
| 1 1 7 | 3.5934 | 24.76 | 8 | 209.5 | 3.8 | 27.9 | 1.7 |
| 2 1 0 | 3.4434 | 25.85 | 8 | 34.3 | 0.1 | 24.5 | 1.2 |
| 2 1 1 | 3.4254 | 25.99 | 16 | 72.2 | 0.8 | 51.6 | 10.5 |
| 2 1 2 | 3.3728 | 26.40 | 16 | 74.5 | 0.8 | 53.0 | 10.7 |
| 2 0 5 | 3.3376 | 26.69 | 8 | 177.5 | 2.3 | 18.9 | 0.7 |
| 2 1 3 | 3.2904 | 27.08 | 16 | 37.7 | 0.2 | 26.6 | 2.6 |
| 2 1 4 | 3.1845 | 28.00 | 16 | 77.7 | 0.8 | 54.6 | 10.2 |
| 2 0 6 | 3.1689 | 28.14 | 8 | 255.1 | 4.3 | 222.3 | 83.7 |
| 1 1 9 | 3.0717 | 29.05 | 8 | 233.3 | 3.4 | 49.0 | 3.8 |
| 2 1 5 | 3.0623 | 29.14 | 16 | 69.5 | 0.6 | 49.1 | 7.7 |
| 2 0 7 | 2.9991 | 29.77 | 8 | 177.5 | 1.9 | 31.0 | 1.5 |
| 2 1 6 | 2.9304 | 30.48 | 16 | 32.8 | 0.1 | 23.8 | 1.6 |
| 2 1 7 | 2.7946 | 32.00 | 16 | 68.5 | 0.5 | 51.0 | 6.9 |
| 0 0 12 | 2.7902 | 32.05 | 2 | 1412.9 | 25.1 | 456.2 | 69.0 |
| 2 2 0 | 2.7223 | 32.87 | 4 | 1377.6 | 45.3 | 397.7 | 100.0 |
| 2 2 1 | 2.7133 | 32.99 | 8 | 160.1 | 1.2 | 15.7 | 0.3 |
| 2 0 9 | 2.6753 | 33.47 | 8 | 278.7 | 3.6 | 67.2 | 5.5 |
| 2 1 8 | 2.6591 | 33.68 | 16 | 62.6 | 0.4 | 48.2 | 5.6 |
| 1 1 11 | 2.6568 | 33.71 | 8 | 175.2 | 1.4 | 17.7 | 0.4 |
| 2 2 3 | 2.6447 | 33.87 | 8 | 157.0 | 1.1 | 90.5 | 9.8 |
| 2 1 9 | 2.5271 | 35.49 | 16 | 30.6 | 0.1 | 24.6 | 1.3 |
| 2 2 5 | 2.5219 | 35.57 | 8 | 164.0 | 1.1 | 18.3 | 0.4 |
| 1 1 12 | 2.4831 | 36.14 | 8 | 280.9 | 3.1 | 131.6 | 18.4 |
| 2 2 6 | 2.4467 | 36.70 | 8 | 184.5 | 1.3 | 90.9 | 8.5 |
| 3 1 0 | 2.4349 | 36.89 | 8 | 285.6 | 3.0 | 184.9 | 35.0 |
| 3 1 1 | 2.4285 | 36.99 | 16 | 155.9 | 1.8 | 18.3 | 0.7 |
| 2 1 10 | 2.4005 | 37.43 | 16 | 61.5 | 0.3 | 51.4 | 5.3 |
| 3 1 3 | 2.3789 | 37.79 | 16 | 120.7 | 1.0 | 39.7 | 3.1 |
| 3 1 5 | 2.2883 | 39.34 | 16 | 131.1 | 1.1 | 14.8 | 0.4 |
| 2 1 11 | 2.2806 | 39.48 | 16 | 48.5 | 0.2 | 42.4 | 3.2 |
| 2 0 12 | 2.2592 | 39.87 | 8 | 855.1 | 22.8 | 92.7 | 7.6 |
| 0 0 15 | 2.2322 | 40.37 | 2 | 321.6 | 0.8 | 71.5 | 1.1 |
| 3 1 6 | 2.2317 | 40.38 | 16 | 907.6 | 50.0 | 110.7 | 21.3 |
| 2 2 9 | 2.1969 | 41.05 | 8 | 124.2 | 0.5 | 40.3 | 1.4 |
| 3 1 7 | 2.1699 | 41.59 | 16 | 173.7 | 1.7 | 23.9 | 0.9 |
| 2 0 13 | 2.1407 | 42.18 | 8 | 193.8 | 1.0 | 30.2 | 0.7 |
| 1 1 15 | 2.0653 | 43.80 | 8 | 241.6 | 1.5 | 12.3 | 0.1 |
| 2 1 13 | 2.0625 | 43.86 | 16 | 51.8 | 0.1 | 46.2 | 3.2 |
| 2 1 14 | 1.9643 | 46.18 | 16 | 44.5 | 0.1 | 40.3 | 2.2 |
| 2 2 12 | 1.9485 | 46.57 | 8 | 1074.2 | 25.4 | 352.6 | 84.1 |
| 2 0 15 | 1.9311 | 47.02 | 8 | 241.8 | 1.3 | 26.3 | 0.5 |
| 4 0 0 | 1.9249 | 47.18 | 4 | 1041.6 | 11.6 | 289.9 | 27.8 |
| 4 0 3 | 1.8969 | 47.92 | 8 | 192.6 | 0.8 | 148.9 | 14.3 |
| 4 1 1 | 1.8646 | 48.80 | 16 | 57.8 | 0.1 | 51.9 | 3.4 |
| 0 0 18 | 1.8601 | 48.93 | 2 | 340.5 | 0.6 | 140.2 | 3.1 |
| 4 1 2 | 1.8560 | 49.04 | 16 | 59.9 | 0.1 | 54.9 | 3.7 |
| 4 1 3 | 1.8419 | 49.44 | 16 | 34.2 | 0.0 | 32.4 | 1.3 |
| 3 1 12 | 1.8346 | 49.65 | 16 | 317.7 | 3.8 | 178.7 | 38.8 |
| 4 1 4 | 1.8227 | 50.00 | 16 | 56.8 | 0.1 | 55.9 | 3.7 |
| 4 1 5 | 1.7988 | 50.71 | 16 | 47.0 | 0.1 | 47.9 | 2.7 |
| 3 3 3 | 1.7913 | 50.94 | 8 | 45.1 | 0.0 | 99.8 | 5.8 |
| 2 1 16 | 1.7883 | 51.03 | 16 | 48.8 | 0.1 | 45.6 | 2.4 |
| 1 1 18 | 1.7602 | 51.90 | 8 | 621.7 | 6.7 | 26.1 | 0.4 |
| 4 1 7 | 1.7396 | 52.57 | 16 | 50.1 | 0.1 | 50.5 | 2.8 |
| 2 2 15 | 1.7261 | 53.01 | 8 | 311.0 | 1.6 | 116.0 | 7.3 |
| 3 3 6 | 1.7259 | 53.02 | 8 | 640.5 | 6.7 | 24.0 | 0.3 |
| 4 2 0 | 1.7217 | 53.15 | 8 | 816.4 | 10.9 | 140.2 | 10.7 |
| 2 1 17 | 1.7096 | 53.56 | 16 | 37.0 | 0.0 | 34.8 | 1.3 |
| 4 0 9 | 1.7096 | 53.56 | 8 | 38.4 | 0.0 | 100.2 | 5.4 |
| 4 1 8 | 1.7054 | 53.70 | 16 | 49.1 | 0.1 | 49.0 | 2.6 |
| 4 2 3 | 1.7016 | 53.83 | 16 | 53.4 | 0.1 | 81.3 | 7.0 |
| 2 0 18 | 1.6749 | 54.76 | 8 | 47.7 | 0.0 | 144.7 | 10.8 |
| 3 1 15 | 1.6454 | 55.83 | 16 | 253.5 | 1.9 | 44.3 | 2.0 |
| 4 2 6 | 1.6452 | 55.84 | 16 | 6.1 | 0.0 | 95.9 | 9.2 |
| 3 3 9 | 1.6311 | 56.36 | 8 | 215.3 | 0.7 | 109.3 | 5.9 |
| 4 1 10 | 1.6309 | 56.37 | 16 | 55.5 | 0.1 | 54.0 | 2.9 |
| 2 0 19 | 1.6023 | 57.47 | 8 | 172.1 | 0.4 | 45.7 | 1.0 |
| 4 1 11 | 1.5918 | 57.88 | 16 | 44.4 | 0.1 | 42.5 | 1.7 |
| 4 0 12 | 1.5845 | 58.18 | 8 | 846.7 | 9.5 | 259.2 | 31.6 |
| 2 1 19 | 1.5687 | 58.82 | 16 | 37.7 | 0.0 | 39.0 | 1.4 |
| 4 2 9 | 1.5625 | 59.07 | 16 | 235.8 | 1.4 | 112.1 | 11.5 |
| 2 2 18 | 1.5358 | 60.21 | 8 | 271.8 | 0.9 | 91.6 | 3.7 |
| 4 1 13 | 1.5119 | 61.26 | 16 | 44.7 | 0.0 | 46.5 | 1.9 |
| 5 1 0 | 1.5100 | 61.34 | 8 | 172.3 | 0.4 | 85.3 | 3.2 |
| 3 1 18 | 1.4781 | 62.82 | 16 | 598.6 | 8.0 | 84.8 | 6.0 |
| 2 0 21 | 1.4731 | 63.06 | 8 | 319.5 | 1.1 | 82.3 | 2.8 |
| 4 1 14 | 1.4719 | 63.11 | 16 | 37.8 | 0.0 | 40.8 | 1.4 |
| 4 2 12 | 1.4652 | 63.43 | 16 | 674.5 | 10.0 | 127.8 | 13.5 |
| 4 0 15 | 1.4578 | 63.80 | 8 | 305.0 | 1.0 | 157.2 | 10.1 |
| 5 1 6 | 1.4576 | 63.80 | 16 | 620.1 | 8.3 | 46.5 | 1.8 |
| 5 2 1 | 1.4285 | 65.26 | 16 | 40.8 | 0.0 | 39.4 | 1.2 |
| 5 2 2 | 1.4246 | 65.46 | 16 | 36.5 | 0.0 | 36.9 | 1.1 |
| 5 2 4 | 1.4094 | 66.26 | 16 | 29.2 | 0.0 | 36.2 | 1.0 |
| 3 3 15 | 1.4082 | 66.33 | 8 | 113.5 | 0.1 | 68.0 | 1.8 |
| 5 1 9 | 1.3992 | 66.81 | 16 | 128.8 | 0.3 | 44.3 | 1.5 |
| 0 0 24 | 1.3951 | 67.03 | 2 | 727.5 | 1.3 | 318.1 | 9.7 |
| 4 1 16 | 1.3933 | 67.13 | 16 | 40.5 | 0.0 | 47.0 | 1.7 |
| 2 1 22 | 1.3920 | 67.20 | 16 | 32.3 | 0.0 | 36.8 | 1.0 |
| 5 2 7 | 1.3699 | 68.43 | 16 | 30.2 | 0.0 | 37.2 | 1.0 |
| 4 4 0 | 1.3611 | 68.93 | 4 | 799.7 | 2.9 | 283.8 | 14.8 |
| 1 1 24 | 1.3514 | 69.50 | 8 | 358.9 | 1.2 | 135.1 | 6.6 |
| 4 4 3 | 1.3511 | 69.52 | 8 | 88.3 | 0.1 | 75.7 | 2.1 |

## Ordering F1-441

DFT's static cell, in P1, has a = 7.624, b = 7.626 and c = 33.238 Å, with α = 90.0°, β = 89.9° and γ = 90.0°. The thermal strain comes from the learned potential's phonons in twelve strained cells. To first order it is the elastic compliance times Σ E·γ/V, where E is a mode's energy with its zero-point part, γ its Grüneisen tensor and V the volume. At 300 K that gives 2.05%, 0.44% and 0.44% along a, b and c. The cell then has a = 7.780, b = 7.660 and c = 33.386 Å, with α = 89.6°, β = 90.6° and γ = 90.0°, which is 2.9% larger in volume. The fractional coordinates are left as DFT's.

### Thermal motion

An atom of mass m has U = Σ E·e·e*/(m·ω²), averaged over the mesh's wave vectors and summed over the branches, where E is a mode's energy with its zero-point part and e the atom's part of its eigenvector. These come from the learned potential's harmonic phonons, on a mesh of 10×10×2. A finite mesh misses a little of the longest waves' motion. At 300 K the distinct sites have the following, in Å², with B = 8π²U for the mean.

| Element and Wyckoff letter | x | y | z | Least U | Middle | Greatest | Mean U | B |
| --- | --- | --- | --- | --- | --- | --- | --- | --- |
| Cl a | 0.7444 | 0.2563 | 0.6649 | 0.0201 | 0.0870 | 0.0955 | 0.0675 | 5.33 |
| Cl a | 0.6723 | 0.8262 | 0.9993 | 0.0216 | 0.0573 | 0.0733 | 0.0508 | 4.01 |
| Cl a | 0.1976 | 0.2920 | 0.1704 | 0.0149 | 0.0586 | 0.0605 | 0.0447 | 3.53 |
| Cl a | 0.2533 | 0.7507 | 0.5066 | 0.0389 | 0.0421 | 0.0616 | 0.0475 | 3.75 |
| Cl a | 0.9984 | 0.0023 | 0.5849 | 0.0591 | 0.0904 | 0.1104 | 0.0866 | 6.84 |
| Cl a | 0.4965 | 0.5025 | 0.0836 | 0.0138 | 0.0706 | 0.0714 | 0.0519 | 4.10 |
| Cl a | 0.1765 | 0.6834 | 0.3391 | 0.0160 | 0.0443 | 0.0625 | 0.0410 | 3.23 |
| Cl a | 0.7565 | 0.7566 | 0.6645 | 0.0226 | 0.0905 | 0.1117 | 0.0749 | 5.91 |
| Cl a | 0.6968 | 0.7910 | 0.8275 | 0.0158 | 0.0531 | 0.0747 | 0.0479 | 3.78 |
| Cl a | 0.2909 | 0.8060 | 0.1706 | 0.0150 | 0.0588 | 0.0605 | 0.0448 | 3.53 |
| Cl a | 0.5038 | 0.5010 | 0.2552 | 0.0140 | 0.0684 | 0.0694 | 0.0506 | 4.00 |
| Cl a | 0.0052 | 0.9940 | 0.7457 | 0.0155 | 0.1105 | 0.1315 | 0.0859 | 6.78 |
| Cl a | 0.8245 | 0.3252 | 0.0000 | 0.0216 | 0.0579 | 0.0710 | 0.0502 | 3.96 |
| Cl a | 0.3195 | 0.1760 | 0.3395 | 0.0159 | 0.0443 | 0.0628 | 0.0410 | 3.24 |
| Cl a | 0.2514 | 0.2486 | 0.5060 | 0.0383 | 0.0397 | 0.0630 | 0.0470 | 3.71 |
| Cl a | 0.7921 | 0.2962 | 0.8269 | 0.0163 | 0.0514 | 0.0684 | 0.0453 | 3.58 |
| Cl a | 0.9919 | 0.9977 | 0.9124 | 0.0145 | 0.0803 | 0.0837 | 0.0595 | 4.70 |
| Cl a | 0.5012 | 0.5022 | 0.4260 | 0.0242 | 0.0881 | 0.0898 | 0.0674 | 5.32 |
| Cl a | 0.2567 | 0.7425 | 0.6641 | 0.0199 | 0.0880 | 0.0935 | 0.0672 | 5.30 |
| Cl a | 0.3225 | 0.1754 | 0.9982 | 0.0216 | 0.0578 | 0.0729 | 0.0508 | 4.01 |
| Cl a | 0.8045 | 0.7125 | 0.1701 | 0.0149 | 0.0587 | 0.0601 | 0.0445 | 3.52 |
| Cl a | 0.7542 | 0.2479 | 0.5053 | 0.0389 | 0.0418 | 0.0620 | 0.0476 | 3.76 |
| Cl a | 0.5024 | 0.5002 | 0.5851 | 0.0469 | 0.0835 | 0.1030 | 0.0778 | 6.14 |
| Cl a | 0.0034 | 0.0005 | 0.0878 | 0.0144 | 0.0660 | 0.0669 | 0.0491 | 3.88 |
| Cl a | 0.8285 | 0.3197 | 0.3401 | 0.0161 | 0.0442 | 0.0630 | 0.0411 | 3.24 |
| Cl a | 0.2436 | 0.2422 | 0.6640 | 0.0228 | 0.0900 | 0.1098 | 0.0742 | 5.86 |
| Cl a | 0.2954 | 0.2039 | 0.8289 | 0.0158 | 0.0527 | 0.0709 | 0.0465 | 3.67 |
| Cl a | 0.7114 | 0.1991 | 0.1697 | 0.0150 | 0.0585 | 0.0604 | 0.0446 | 3.52 |
| Cl a | 0.9992 | 0.0032 | 0.2539 | 0.0147 | 0.0603 | 0.0607 | 0.0453 | 3.57 |
| Cl a | 0.4941 | 0.4986 | 0.7457 | 0.0147 | 0.0990 | 0.1097 | 0.0745 | 5.88 |
| Cl a | 0.1734 | 0.6749 | 0.9975 | 0.0216 | 0.0572 | 0.0747 | 0.0512 | 4.04 |
| Cl a | 0.6836 | 0.8273 | 0.3395 | 0.0159 | 0.0443 | 0.0626 | 0.0409 | 3.23 |
| Cl a | 0.7544 | 0.7500 | 0.5058 | 0.0385 | 0.0396 | 0.0623 | 0.0468 | 3.69 |
| Cl a | 0.2047 | 0.6974 | 0.8293 | 0.0162 | 0.0538 | 0.0742 | 0.0481 | 3.79 |
| Cl a | 0.5031 | 0.4961 | 0.9090 | 0.0143 | 0.0743 | 0.0801 | 0.0563 | 4.44 |
| Cl a | 0.0066 | 0.9978 | 0.4226 | 0.0246 | 0.0815 | 0.0830 | 0.0630 | 4.98 |
| Ca a | 0.0009 | 0.0023 | 0.1705 | 0.0147 | 0.0163 | 0.0164 | 0.0158 | 1.25 |
| Ca a | 0.4980 | 0.4961 | 0.8257 | 0.0144 | 0.0172 | 0.0178 | 0.0165 | 1.30 |
| Sr a | 0.5009 | 0.5025 | 0.1696 | 0.0139 | 0.0183 | 0.0184 | 0.0169 | 1.33 |
| Sr a | 0.5022 | 0.5012 | 0.3419 | 0.0145 | 0.0179 | 0.0181 | 0.0168 | 1.33 |
| Cs a | 0.0006 | 0.5001 | 0.5860 | 0.0385 | 0.0438 | 0.0463 | 0.0429 | 3.38 |
| Cs a | 0.4992 | 0.0038 | 0.0869 | 0.0429 | 0.0533 | 0.0679 | 0.0547 | 4.32 |
| Cs a | 0.5018 | 0.0024 | 0.2527 | 0.0391 | 0.0483 | 0.0514 | 0.0463 | 3.65 |
| Cs a | 0.9992 | 0.4984 | 0.7353 | 0.0396 | 0.0470 | 0.0612 | 0.0493 | 3.89 |
| Cs a | 0.9987 | 0.4919 | 0.9096 | 0.0395 | 0.0495 | 0.1335 | 0.0742 | 5.86 |
| Cs a | 0.5027 | 0.9999 | 0.4354 | 0.0294 | 0.0447 | 0.0534 | 0.0425 | 3.35 |
| Cs a | 0.5021 | 0.0012 | 0.5861 | 0.0383 | 0.0442 | 0.0457 | 0.0427 | 3.37 |
| Cs a | 0.0019 | 0.5026 | 0.0869 | 0.0427 | 0.0534 | 0.0675 | 0.0545 | 4.31 |
| Cs a | 0.0004 | 0.5020 | 0.2528 | 0.0393 | 0.0489 | 0.0511 | 0.0464 | 3.66 |
| Cs a | 0.4996 | 0.0001 | 0.7356 | 0.0401 | 0.0469 | 0.0609 | 0.0493 | 3.89 |
| Cs a | 0.4936 | 0.9918 | 0.9097 | 0.0395 | 0.0514 | 0.1351 | 0.0753 | 5.95 |
| Cs a | 0.0047 | 0.5005 | 0.4355 | 0.0295 | 0.0434 | 0.0547 | 0.0425 | 3.36 |
| Eu a | 0.0017 | 0.0010 | 0.3395 | 0.0154 | 0.0180 | 0.0182 | 0.0172 | 1.36 |
| Eu a | 0.9969 | 0.9950 | 0.8279 | 0.0146 | 0.0192 | 0.0196 | 0.0178 | 1.41 |
| Hg a | 0.5035 | 0.4980 | 0.5069 | 0.0143 | 0.0198 | 0.0202 | 0.0181 | 1.43 |
| Hg a | 0.0035 | 0.9980 | 0.5058 | 0.0146 | 0.0189 | 0.0194 | 0.0176 | 1.39 |
| Hg a | 0.0003 | 0.9993 | 0.6633 | 0.0172 | 0.0187 | 0.0295 | 0.0218 | 1.72 |
| Hg a | 0.4994 | 0.5000 | 0.6638 | 0.0175 | 0.0213 | 0.0303 | 0.0230 | 1.82 |
| Pb a | 0.9980 | 0.9995 | 0.0003 | 0.0159 | 0.0218 | 0.0221 | 0.0199 | 1.57 |
| Pb a | 0.4991 | 0.4999 | 0.9962 | 0.0156 | 0.0216 | 0.0221 | 0.0197 | 1.56 |

| T (K) | Mean U of Cl | Mean U of Ca | Mean U of Sr | Mean U of Cs | Mean U of Eu | Mean U of Hg | Mean U of Pb |
| --- | --- | --- | --- | --- | --- | --- | --- |
| 0 | 0.0060 | 0.0028 | 0.0021 | 0.0035 | 0.0017 | 0.0017 | 0.0016 |
| 100 | 0.0192 | 0.0062 | 0.0060 | 0.0175 | 0.0061 | 0.0069 | 0.0068 |
| 200 | 0.0369 | 0.0110 | 0.0114 | 0.0346 | 0.0117 | 0.0135 | 0.0133 |
| 300 | 0.0548 | 0.0161 | 0.0169 | 0.0517 | 0.0175 | 0.0202 | 0.0198 |
| 400 | 0.0729 | 0.0213 | 0.0224 | 0.0689 | 0.0233 | 0.0268 | 0.0264 |
| 600 | 0.1091 | 0.0318 | 0.0335 | 0.1033 | 0.0349 | 0.0402 | 0.0396 |
| 900 | 0.1635 | 0.0476 | 0.0501 | 0.1549 | 0.0523 | 0.0603 | 0.0593 |

### The strongest X-ray line, worked through

For 2 0 0, d = 3.8900 Å, so 2θ = 22.84° and sin θ/λ = 0.1285 per Å. Each element's sum is over its atoms in the calculated cell of 60, and holds their phases and thermal factors.

| Element | f (electrons) | Sum, real part | Imaginary part |
| --- | --- | --- | --- |
| Cl | 14.31 | −7.731 | −0.051 |
| Ca | 16.38 | 1.956 | −0.013 |
| Sr | 33.11 | 1.953 | 0.039 |
| Cs | 48.73 | 11.116 | 0.058 |
| Eu | 56.62 | 1.950 | −0.018 |
| Hg | 73.94 | 3.888 | 0.081 |
| Pb | 75.41 | 1.943 | −0.035 |

Adding f times each sum gives |F| = 1072.2 electrons. The line's strength is |F|² times the number of equivalent reflections, 2, times the Lorentz and polarisation factor (1 + cos²2θ)/(sin²θ·cos θ) = 48.1. Neutrons have the same form without the factor 1 + cos²2θ.

### Lines

From 2θ = 3.1° to 70°, 308 distinct reflections reach 1% of the strongest for X-rays or for neutrons. These are the 150 strongest. Reflections that overlap are listed apart.

| h k l | d (Å) | 2θ (°) | Equivalents | X-ray F (electrons) | X-ray strength (strongest = 100) | Neutron F (fm) | Neutron strength (strongest = 100) |
| --- | --- | --- | --- | --- | --- | --- | --- |
| 0 0 2 | 16.6913 | 5.29 | 2 | 153.2 | 39.7 | 21.4 | 8.9 |
| 0 0 3 | 11.1275 | 7.94 | 2 | 104.9 | 8.2 | 7.3 | 0.5 |
| 0 0 4 | 8.3456 | 10.59 | 2 | 130.9 | 7.2 | 14.4 | 1.0 |
| 0 0 5 | 6.6765 | 13.25 | 2 | 130.2 | 4.5 | 10.1 | 0.3 |
| 0 0 6 | 5.5638 | 15.92 | 2 | 283.7 | 14.8 | 151.0 | 49.8 |
| 1 1 0 | 5.4593 | 16.22 | 2 | 224.7 | 8.9 | 128.7 | 34.8 |
| 1 −1 0 | 5.4573 | 16.23 | 2 | 224.7 | 8.9 | 128.7 | 34.8 |
| −1 1 2 | 5.2076 | 17.01 | 2 | 123.0 | 2.4 | 18.1 | 0.6 |
| 1 1 −2 | 5.1925 | 17.06 | 2 | 115.0 | 2.1 | 18.2 | 0.6 |
| 1 1 2 | 5.1851 | 17.09 | 2 | 125.0 | 2.5 | 18.8 | 0.7 |
| 1 −1 2 | 5.1669 | 17.15 | 2 | 116.9 | 2.2 | 18.7 | 0.7 |
| −1 1 3 | 4.9258 | 17.99 | 2 | 119.3 | 2.0 | 2.1 | 0.0 |
| 1 1 3 | 4.8965 | 18.10 | 2 | 124.2 | 2.2 | 2.9 | 0.0 |
| −1 1 6 | 3.9222 | 22.65 | 2 | 953.1 | 80.4 | 32.3 | 1.1 |
| 1 1 −6 | 3.9014 | 22.77 | 2 | 957.5 | 80.3 | 33.4 | 1.2 |
| 1 1 6 | 3.8920 | 22.83 | 2 | 944.4 | 77.7 | 31.6 | 1.1 |
| 2 0 0 | 3.8900 | 22.84 | 2 | 1072.2 | 100.0 | 90.8 | 8.9 |
| 1 −1 6 | 3.8704 | 22.96 | 2 | 948.1 | 77.4 | 32.0 | 1.1 |
| 0 2 0 | 3.8300 | 23.21 | 2 | 1068.2 | 96.0 | 90.9 | 8.7 |
| 0 0 9 | 3.7092 | 23.97 | 2 | 164.7 | 2.1 | 19.3 | 0.4 |
| −1 1 7 | 3.6149 | 24.61 | 2 | 273.4 | 5.6 | 36.2 | 1.2 |
| 1 1 −7 | 3.5959 | 24.74 | 2 | 260.7 | 5.0 | 35.9 | 1.2 |
| 1 1 7 | 3.5873 | 24.80 | 2 | 288.7 | 6.1 | 37.6 | 1.3 |
| 1 −1 7 | 3.5676 | 24.94 | 2 | 273.8 | 5.4 | 35.9 | 1.2 |
| 2 −1 0 | 3.4678 | 25.67 | 2 | 23.8 | 0.0 | 49.9 | 2.1 |
| 1 2 0 | 3.4367 | 25.90 | 2 | 31.0 | 0.1 | 55.9 | 2.6 |
| 1 −2 0 | 3.4357 | 25.91 | 2 | 114.0 | 0.9 | 51.7 | 2.3 |
| −2 1 2 | 3.4045 | 26.15 | 2 | 40.7 | 0.1 | 54.1 | 2.4 |
| 2 1 −2 | 3.4007 | 26.18 | 2 | 136.2 | 1.2 | 62.6 | 3.2 |
| 2 1 2 | 3.3919 | 26.25 | 2 | 144.3 | 1.4 | 64.0 | 3.4 |
| 2 −1 2 | 3.3863 | 26.30 | 2 | 47.0 | 0.1 | 53.9 | 2.4 |
| −1 2 2 | 3.3730 | 26.40 | 2 | 130.6 | 1.1 | 56.2 | 2.6 |
| 1 −2 2 | 3.3573 | 26.53 | 2 | 136.8 | 1.2 | 58.7 | 2.8 |
| −1 1 8 | 3.3363 | 26.70 | 2 | 230.5 | 3.3 | 35.7 | 1.0 |
| 1 1 −8 | 3.3192 | 26.84 | 2 | 242.3 | 3.6 | 38.2 | 1.2 |
| 2 1 −3 | 3.3178 | 26.85 | 2 | 75.0 | 0.3 | 51.8 | 2.1 |
| 1 1 8 | 3.3114 | 26.90 | 2 | 232.7 | 3.3 | 36.6 | 1.1 |
| 2 −1 3 | 3.2982 | 27.01 | 2 | 76.6 | 0.4 | 54.4 | 2.3 |
| 1 −1 8 | 3.2938 | 27.05 | 2 | 242.7 | 3.6 | 38.1 | 1.1 |
| −1 2 3 | 3.2937 | 27.05 | 2 | 89.1 | 0.5 | 60.1 | 2.8 |
| 1 2 3 | 3.2854 | 27.12 | 2 | 77.5 | 0.4 | 55.6 | 2.4 |
| 1 2 −3 | 3.2819 | 27.15 | 2 | 71.4 | 0.3 | 51.4 | 2.0 |
| −2 1 4 | 3.2177 | 27.70 | 2 | 37.4 | 0.1 | 52.6 | 2.1 |
| 2 1 −4 | 3.2106 | 27.76 | 2 | 150.3 | 1.3 | 61.4 | 2.8 |
| 2 0 −6 | 3.2049 | 27.81 | 2 | 243.8 | 3.4 | 220.4 | 35.9 |
| 2 1 4 | 3.1958 | 27.90 | 2 | 156.6 | 1.4 | 62.1 | 2.8 |
| −1 2 4 | 3.1903 | 27.94 | 2 | 150.2 | 1.3 | 56.8 | 2.4 |
| 2 0 6 | 3.1714 | 28.11 | 2 | 233.3 | 3.1 | 216.5 | 34.0 |
| 0 2 6 | 3.1661 | 28.16 | 2 | 232.1 | 3.0 | 216.7 | 33.9 |
| 1 −2 4 | 3.1639 | 28.18 | 2 | 146.7 | 1.2 | 57.4 | 2.4 |
| 0 2 −6 | 3.1436 | 28.37 | 2 | 240.2 | 3.2 | 220.0 | 34.5 |
| 0 0 11 | 3.0348 | 29.41 | 2 | 378.8 | 7.3 | 103.0 | 7.1 |
| 0 0 12 | 2.7819 | 32.15 | 2 | 1287.0 | 69.8 | 421.6 | 100.0 |
| 2 2 0 | 2.7297 | 32.78 | 2 | 1353.9 | 74.0 | 392.9 | 83.7 |
| 2 −2 0 | 2.7287 | 32.79 | 2 | 1354.2 | 74.0 | 393.1 | 83.8 |
| 0 0 13 | 2.5679 | 34.91 | 2 | 423.1 | 6.3 | 120.9 | 7.1 |
| −1 1 12 | 2.4919 | 36.01 | 2 | 293.8 | 2.8 | 129.8 | 7.7 |
| 1 1 −12 | 2.4811 | 36.18 | 2 | 292.2 | 2.8 | 132.1 | 7.9 |
| 1 1 12 | 2.4762 | 36.25 | 2 | 294.6 | 2.8 | 129.0 | 7.5 |
| 1 −1 12 | 2.4652 | 36.42 | 2 | 290.4 | 2.7 | 129.3 | 7.5 |
| −2 2 6 | 2.4629 | 36.45 | 2 | 206.3 | 1.4 | 95.5 | 4.1 |
| 3 1 0 | 2.4566 | 36.55 | 2 | 293.5 | 2.7 | 179.8 | 14.3 |
| 3 −1 0 | 2.4561 | 36.56 | 2 | 298.6 | 2.8 | 184.1 | 15.0 |
| 2 2 −6 | 2.4530 | 36.60 | 2 | 202.2 | 1.3 | 95.5 | 4.0 |
| 2 2 6 | 2.4483 | 36.68 | 2 | 207.9 | 1.4 | 94.5 | 3.9 |
| 2 −2 6 | 2.4371 | 36.85 | 2 | 203.3 | 1.3 | 94.5 | 3.9 |
| 1 3 0 | 2.4263 | 37.02 | 2 | 299.4 | 2.8 | 184.5 | 14.8 |
| 1 −3 0 | 2.4257 | 37.03 | 2 | 293.9 | 2.7 | 180.1 | 14.1 |
| 0 2 11 | 2.3875 | 37.65 | 2 | 261.5 | 2.0 | 39.4 | 0.7 |
| 0 0 14 | 2.3845 | 37.69 | 2 | 307.0 | 2.8 | 62.2 | 1.6 |
| 2 0 11 | 2.3799 | 37.77 | 2 | 266.6 | 2.1 | 38.9 | 0.6 |
| 2 0 −12 | 2.2749 | 39.58 | 2 | 778.3 | 16.2 | 84.9 | 2.8 |
| 0 2 12 | 2.2590 | 39.87 | 2 | 760.8 | 15.2 | 85.0 | 2.7 |
| −3 1 6 | 2.2578 | 39.90 | 2 | 880.3 | 20.3 | 112.1 | 4.8 |
| 3 1 −6 | 2.2541 | 39.96 | 2 | 876.0 | 20.1 | 106.8 | 4.3 |
| 2 0 12 | 2.2509 | 40.02 | 2 | 756.3 | 14.9 | 84.4 | 2.7 |
| 0 2 −12 | 2.2427 | 40.18 | 2 | 769.4 | 15.3 | 84.5 | 2.7 |
| 3 1 6 | 2.2406 | 40.22 | 2 | 855.0 | 18.9 | 105.5 | 4.2 |
| 3 −1 6 | 2.2361 | 40.30 | 2 | 861.6 | 19.1 | 109.1 | 4.4 |
| −1 3 6 | 2.2324 | 40.37 | 2 | 858.2 | 18.8 | 104.7 | 4.1 |
| 1 3 6 | 2.2271 | 40.47 | 2 | 857.9 | 18.7 | 109.3 | 4.4 |
| 1 3 −6 | 2.2209 | 40.59 | 2 | 870.7 | 19.2 | 109.8 | 4.4 |
| 1 −3 6 | 2.2149 | 40.70 | 2 | 860.8 | 18.6 | 106.2 | 4.1 |
| −2 2 12 | 1.9611 | 46.26 | 2 | 969.8 | 17.7 | 323.1 | 30.5 |
| 2 2 −12 | 1.9507 | 46.52 | 2 | 981.7 | 17.9 | 327.7 | 31.1 |
| 2 2 12 | 1.9460 | 46.64 | 2 | 940.5 | 16.4 | 314.8 | 28.5 |
| 4 0 0 | 1.9450 | 46.66 | 2 | 1011.9 | 18.9 | 284.1 | 23.2 |
| 2 −2 12 | 1.9352 | 46.91 | 2 | 953.2 | 16.6 | 319.7 | 29.2 |
| 0 4 0 | 1.9150 | 47.44 | 2 | 1000.3 | 17.8 | 283.3 | 22.5 |
| −2 2 13 | 1.8826 | 48.31 | 2 | 353.8 | 2.1 | 115.3 | 3.6 |
| 2 2 −13 | 1.8726 | 48.58 | 2 | 324.4 | 1.8 | 103.6 | 2.9 |
| 2 2 13 | 1.8681 | 48.70 | 2 | 374.4 | 2.3 | 122.9 | 4.0 |
| 2 −2 13 | 1.8577 | 48.99 | 2 | 346.6 | 2.0 | 112.0 | 3.3 |
| 0 0 18 | 1.8546 | 49.08 | 2 | 298.8 | 1.5 | 107.2 | 3.0 |
| −3 1 12 | 1.8532 | 49.12 | 2 | 328.5 | 1.8 | 174.1 | 8.0 |
| 3 1 −12 | 1.8489 | 49.24 | 2 | 319.0 | 1.7 | 167.9 | 7.4 |
| −1 3 12 | 1.8381 | 49.55 | 2 | 325.1 | 1.7 | 166.9 | 7.2 |
| 3 1 12 | 1.8340 | 49.67 | 2 | 322.8 | 1.7 | 166.1 | 7.1 |
| 1 3 12 | 1.8319 | 49.73 | 2 | 329.9 | 1.7 | 170.7 | 7.5 |
| 3 −1 12 | 1.8294 | 49.80 | 2 | 322.5 | 1.7 | 169.0 | 7.4 |
| 1 3 −12 | 1.8251 | 49.93 | 2 | 319.9 | 1.6 | 171.2 | 7.5 |
| 1 −3 12 | 1.8186 | 50.12 | 2 | 318.5 | 1.6 | 169.2 | 7.3 |
| −1 1 18 | 1.7631 | 51.81 | 2 | 489.2 | 3.5 | 9.7 | 0.0 |
| 1 1 −18 | 1.7573 | 52.00 | 2 | 498.1 | 3.6 | 12.8 | 0.0 |
| 1 1 18 | 1.7547 | 52.08 | 2 | 477.8 | 3.3 | 9.3 | 0.0 |
| 1 −1 18 | 1.7489 | 52.27 | 2 | 483.7 | 3.3 | 9.5 | 0.0 |
| −3 3 6 | 1.7359 | 52.69 | 2 | 592.8 | 4.9 | 31.6 | 0.2 |
| 4 2 0 | 1.7344 | 52.73 | 2 | 778.9 | 8.5 | 131.8 | 4.1 |
| 4 −2 0 | 1.7339 | 52.75 | 2 | 778.8 | 8.5 | 131.3 | 4.0 |
| 3 3 −6 | 1.7308 | 52.85 | 2 | 597.7 | 5.0 | 31.7 | 0.2 |
| 3 3 6 | 1.7284 | 52.93 | 2 | 579.5 | 4.7 | 31.3 | 0.2 |
| 3 −3 6 | 1.7223 | 53.14 | 2 | 583.6 | 4.7 | 32.7 | 0.2 |
| 2 4 0 | 1.7183 | 53.27 | 2 | 772.5 | 8.2 | 131.1 | 4.0 |
| 2 −4 0 | 1.7178 | 53.28 | 2 | 773.1 | 8.2 | 132.0 | 4.0 |
| 2 0 −18 | 1.6814 | 54.53 | 2 | 56.4 | 0.0 | 125.5 | 3.5 |
| 0 2 18 | 1.6742 | 54.79 | 2 | 68.5 | 0.1 | 118.3 | 3.1 |
| 2 0 18 | 1.6668 | 55.05 | 2 | 64.2 | 0.1 | 118.5 | 3.1 |
| 0 2 −18 | 1.6642 | 55.14 | 2 | 52.9 | 0.0 | 125.6 | 3.4 |
| 4 0 −12 | 1.6025 | 57.46 | 2 | 770.3 | 6.8 | 239.8 | 11.8 |
| 4 0 12 | 1.5857 | 58.13 | 2 | 726.4 | 5.9 | 227.3 | 10.4 |
| 0 4 12 | 1.5830 | 58.23 | 2 | 731.6 | 6.0 | 229.4 | 10.5 |
| 0 4 −12 | 1.5718 | 58.69 | 2 | 750.3 | 6.2 | 236.5 | 11.1 |
| 4 0 −13 | 1.5589 | 59.23 | 2 | 284.6 | 0.9 | 102.4 | 2.0 |
| 4 0 13 | 1.5422 | 59.93 | 2 | 316.6 | 1.0 | 113.0 | 2.4 |
| 0 4 13 | 1.5408 | 59.99 | 2 | 319.8 | 1.1 | 115.9 | 2.6 |
| −3 1 18 | 1.4894 | 62.29 | 2 | 485.7 | 2.3 | 67.5 | 0.8 |
| 3 1 −18 | 1.4860 | 62.45 | 2 | 483.4 | 2.2 | 60.8 | 0.7 |
| −1 3 18 | 1.4810 | 62.68 | 2 | 462.3 | 2.0 | 59.6 | 0.6 |
| −4 2 12 | 1.4805 | 62.71 | 2 | 601.7 | 3.4 | 115.4 | 2.4 |
| 4 2 −12 | 1.4761 | 62.91 | 2 | 609.7 | 3.5 | 118.9 | 2.5 |
| −5 1 6 | 1.4752 | 62.95 | 2 | 571.8 | 3.1 | 31.9 | 0.2 |
| 5 1 −6 | 1.4743 | 63.00 | 2 | 582.5 | 3.2 | 42.5 | 0.3 |
| 1 3 −18 | 1.4708 | 63.17 | 2 | 478.3 | 2.1 | 62.9 | 0.7 |
| −2 4 12 | 1.4694 | 63.23 | 2 | 587.5 | 3.2 | 115.6 | 2.4 |
| 4 2 12 | 1.4675 | 63.32 | 2 | 569.2 | 3.0 | 111.2 | 2.2 |
| 5 1 6 | 1.4672 | 63.34 | 2 | 561.1 | 2.9 | 41.0 | 0.3 |
| 5 −1 6 | 1.4659 | 63.40 | 2 | 553.3 | 2.8 | 31.0 | 0.2 |
| 1 −3 18 | 1.4657 | 63.41 | 2 | 468.6 | 2.0 | 62.3 | 0.7 |
| 2 4 12 | 1.4632 | 63.53 | 2 | 569.7 | 3.0 | 111.2 | 2.2 |
| 4 −2 12 | 1.4627 | 63.56 | 2 | 577.1 | 3.1 | 113.7 | 2.3 |
| 2 4 −12 | 1.4607 | 63.65 | 2 | 600.3 | 3.3 | 117.6 | 2.4 |
| −1 5 6 | 1.4546 | 63.95 | 2 | 561.3 | 2.9 | 40.9 | 0.3 |
| 2 −4 12 | 1.4540 | 63.98 | 2 | 583.9 | 3.1 | 114.9 | 2.3 |
| 1 5 6 | 1.4531 | 64.02 | 2 | 548.0 | 2.7 | 30.1 | 0.2 |
| 0 0 23 | 1.4514 | 64.11 | 2 | 412.5 | 1.5 | 157.5 | 4.3 |
| 1 5 −6 | 1.4493 | 64.22 | 2 | 558.9 | 2.8 | 30.7 | 0.2 |
| 1 −5 6 | 1.4475 | 64.30 | 2 | 563.0 | 2.8 | 39.4 | 0.3 |
| 0 0 24 | 1.3909 | 67.26 | 2 | 522.2 | 2.2 | 234.5 | 8.9 |
| 4 4 0 | 1.3648 | 68.72 | 2 | 728.6 | 4.1 | 245.2 | 9.5 |
| 4 −4 0 | 1.3643 | 68.75 | 2 | 728.3 | 4.1 | 245.0 | 9.5 |

## Limits

As a test, six supercells were drawn from the harmonic phonons' own distribution of displacements, with zero-point motion. This is the rms force that the harmonic constants miss in them, as a share of the whole, at the first of 100, 300 and 600 K where it passes 40%. The test's supercell is smaller than the phonons', and has harmonic constants of its own. A large share need not shift an element's mean frequency much.

| T (K) | All atoms of ordering F1-1 | Cl | Ca | Sr | Cs | Eu | Hg | Pb |
| --- | --- | --- | --- | --- | --- | --- | --- | --- |
| 100 | 39% | 38% | 17% | 23% | 40% | 20% | 58% | 43% |
| 300 | 64% | 64% | 30% | 33% | 68% | 29% | 76% | 69% |

| T (K) | All atoms of ordering F1-441 | Cl | Ca | Sr | Cs | Eu | Hg | Pb |
| --- | --- | --- | --- | --- | --- | --- | --- | --- |
| 100 | 37% | 36% | 20% | 20% | 46% | 21% | 50% | 25% |
| 300 | 66% | 65% | 30% | 35% | 77% | 31% | 76% | 37% |

Texture, absorption, anomalous scattering and diffuse scattering are left out. Each ordering is periodic, so lines that come only from its order would be weaker, broader or absent in a disordered sample. The neutron pattern is the nuclei's alone, with no magnetic lines. Neutrons are strongly absorbed by natural Eu and Hg, and that absorption is left out. With the force constants interpolated between the supercell's own wave vectors, ordering F1-1 has imaginary modes down to 0.51i THz, which are left out of any sum that meets them. At q = (1/2, 1/2, 0) in the conventional cell's reciprocal axes, interpolation gives 0.51i THz, and a supercell that holds that wave vector gives 0.45i THz. So the structure may distort when cold, and values that hang on the lowest modes are unsure. In ordering F1-1 64% of the rms force at 300 K isn't harmonic, so its values at that temperature and above are rough. For Hg in ordering F1-1 58% of the rms force isn't harmonic at 100 K, so that element's motion is rough from there. In ordering F1-441 66% of the rms force at 300 K isn't harmonic, so its values at that temperature and above are rough. For Hg in ordering F1-441 50% of the rms force isn't harmonic at 100 K, so that element's motion is rough from there. No separate long-range electric term is added to the phonons, so the splitting of longitudinal from transverse optical modes is missing at Γ and rough near it.
